# The orderings of Zn4Cu5Si2 on framework F3

Zn4Cu5Si2 is treated as an alloy, with no charges. This lists ways in which its elements can be arranged on one framework, each relaxed, atoms and cell together. These energies come from a learned interatomic potential, not from DFT, and are for static structures at zero pressure.

Framework F3 was taken from state S197. In its cell of 44 atoms, Si, Cu and Zn share sites, which gives 1295193371835332970 arrangements. With the shared sites taken as alike it has space group P222, and 4 symmetry operations map the cell on itself. 1566 distinct ones were relaxed. A lattice cluster expansion proposed most of them, by importance sampling, but every energy is the potential's own. In 601 the atoms left the framework as they relaxed.

The mean cell, in Å and degrees: a 5.336, b 6.171, c 17.876, α 89.7, β 90.7, γ 89.8
Every site is shared.
The shared sites:
1 0.418 0.233 0.922
2 0.901 0.769 0.926
3 0.418 0.799 0.566
4 0.917 0.198 0.565
5 0.414 0.722 0.746
6 0.905 0.286 0.749
7 0.914 0.724 0.749
8 0.403 0.291 0.749
9 0.651 0.510 0.844
10 0.648 0.496 0.001
11 0.158 0.003 0.826
12 0.654 0.004 0.827
13 0.165 0.503 0.643
14 0.679 0.495 0.645
15 0.659 0.003 0.670
16 0.165 0.010 0.671
17 0.161 0.017 0.002
18 0.159 0.511 0.848
19 0.917 0.795 0.571
20 0.408 0.204 0.570
21 0.407 0.775 0.925
22 0.905 0.242 0.924
23 0.402 0.197 0.429
24 0.918 0.791 0.431
25 0.424 0.777 0.075
26 0.911 0.239 0.081
27 0.421 0.703 0.255
28 0.922 0.274 0.250
29 0.927 0.701 0.254
30 0.414 0.271 0.250
31 0.168 0.503 0.501
32 0.664 0.490 0.499
33 0.171 0.991 0.330
34 0.671 0.991 0.328
35 0.167 0.512 0.152
36 0.665 0.511 0.156
37 0.670 0.997 0.175
38 0.171 0.981 0.176
39 0.657 0.493 0.357
40 0.163 0.493 0.354
41 0.905 0.769 0.072
42 0.420 0.231 0.081
43 0.426 0.797 0.430
44 0.902 0.196 0.427

Each line gives the elements on the shared sites in that order, the space group before relaxing if it isn't P1, the number of arrangements that symmetry makes the same as this one, the relaxed volume in Å³/atom, and the energy in meV per atom above the lowest state of Zn4Cu5Si2 that the search found. These are the 100 lowest of the 1566, in no order.

Zn Zn Si Si Zn Zn Zn Zn Cu Cu Cu Cu Cu Cu Cu Cu Cu Cu Zn Cu Si Si Si Si Zn Zn Zn Zn Zn Zn Cu Cu Cu Cu Cu Cu Cu Cu Zn Cu Si Si Zn Zn, ×4, 13.07, +28.9
Zn Zn Zn Zn Cu Zn Zn Zn Cu Cu Cu Cu Cu Cu Cu Cu Cu Cu Si Si Si Si Zn Zn Zn Zn Zn Zn Zn Zn Cu Cu Cu Zn Cu Cu Cu Cu Cu Cu Si Si Si Si, ×4, 13.11, +29.1
Si Zn Zn Zn Si Zn Zn Zn Cu Cu Cu Cu Cu Cu Cu Cu Cu Cu Si Si Zn Zn Zn Zn Si Si Zn Zn Zn Si Cu Cu Cu Cu Cu Cu Cu Cu Cu Cu Zn Zn Si Zn, ×4, 13.06, +29.1
Zn Zn Zn Cu Zn Zn Zn Zn Cu Cu Cu Zn Cu Cu Cu Cu Cu Cu Si Si Si Si Zn Zn Zn Zn Zn Zn Zn Zn Cu Cu Cu Cu Cu Cu Cu Cu Cu Cu Si Si Si Si, ×4, 13.08, +24.1
Zn Zn Zn Zn Zn Zn Zn Zn Cu Cu Cu Cu Cu Zn Cu Cu Cu Cu Si Si Si Si Zn Zn Cu Zn Zn Zn Zn Zn Cu Cu Cu Cu Cu Cu Cu Cu Cu Cu Si Si Si Si, ×4, 13.10, +26.2
Zn Si Zn Zn Zn Zn Zn Zn Cu Cu Cu Cu Cu Cu Cu Cu Cu Cu Si Si Si Si Zn Zn Zn Zn Zn Zn Zn Zn Cu Cu Cu Cu Cu Cu Cu Cu Cu Cu Si Si Zn Si, ×4, 13.11, +29.7
Zn Zn Zn Zn Zn Cu Zn Zn Cu Cu Zn Cu Cu Cu Cu Cu Cu Cu Si Si Si Si Zn Zn Zn Zn Zn Zn Zn Zn Cu Cu Cu Cu Cu Cu Cu Cu Cu Cu Si Si Si Si, ×4, 13.10, +25.1
Zn Zn Si Si Zn Zn Zn Zn Cu Cu Cu Cu Cu Cu Cu Cu Cu Cu Zn Si Si Si Zn Si Zn Zn Zn Zn Zn Zn Cu Cu Cu Cu Cu Cu Cu Cu Cu Cu Si Si Zn Zn, ×4, 13.06, +29.0
Zn Zn Zn Zn Zn Zn Zn Zn Cu Cu Cu Cu Cu Cu Cu Cu Cu Cu Si Si Si Si Cu Zn Zn Zn Zn Zn Zn Zn Cu Cu Cu Cu Cu Cu Cu Cu Zn Cu Si Si Si Si, ×4, 13.08, +22.6
Zn Si Si Si Zn Zn Zn Si Cu Cu Cu Cu Cu Cu Cu Cu Cu Cu Zn Zn Zn Zn Si Si Zn Si Zn Zn Zn Zn Cu Cu Cu Cu Cu Cu Cu Cu Cu Cu Zn Si Zn Zn, ×4, 13.07, +25.6
Zn Zn Zn Zn Cu Zn Zn Zn Cu Cu Cu Cu Cu Cu Cu Cu Cu Cu Si Si Si Si Zn Zn Zn Zn Zn Zn Zn Zn Cu Cu Cu Cu Cu Cu Zn Cu Cu Cu Si Si Si Si, ×4, 13.10, +27.7
Zn Zn Zn Zn Zn Zn Cu Zn Cu Cu Cu Cu Cu Cu Cu Cu Cu Cu Si Si Si Si Zn Zn Zn Zn Zn Zn Zn Zn Cu Cu Cu Cu Zn Cu Cu Cu Cu Cu Si Si Si Si, ×4, 13.11, +27.5
Zn Zn Si Si Zn Zn Zn Zn Cu Cu Cu Zn Cu Cu Cu Cu Cu Cu Cu Zn Si Si Si Si Zn Zn Zn Zn Zn Zn Cu Cu Cu Cu Cu Cu Cu Cu Cu Cu Si Si Zn Zn, ×4, 13.07, +27.8
Zn Zn Zn Zn Zn Zn Zn Zn Cu Cu Cu Cu Cu Cu Cu Cu Cu Cu Si Si Si Si Zn Zn Zn Zn Zn Zn Zn Si Cu Cu Cu Cu Cu Cu Cu Cu Cu Cu Si Zn Si Si, ×4, 13.07, +21.6
Zn Zn Zn Zn Zn Cu Zn Zn Cu Cu Cu Cu Cu Cu Cu Cu Cu Cu Si Si Si Si Zn Zn Zn Zn Zn Zn Zn Zn Zn Cu Cu Cu Cu Cu Cu Cu Cu Cu Si Si Si Si, ×4, 13.12, +29.5
Zn Si Si Si Zn Zn Zn Zn Cu Cu Cu Cu Cu Cu Cu Cu Cu Cu Zn Zn Zn Zn Si Si Si Si Zn Zn Zn Zn Cu Cu Cu Cu Cu Cu Cu Cu Cu Cu Zn Si Zn Zn, ×4, 13.11, +22.1
Zn Zn Zn Zn Zn Zn Zn Zn Cu Cu Cu Cu Cu Cu Cu Cu Cu Cu Si Si Si Si Zn Zn Zn Zn Zn Zn Cu Zn Cu Cu Cu Cu Cu Cu Cu Cu Zn Cu Si Si Si Si, ×4, 13.10, +25.8
Zn Zn Zn Zn Si Zn Zn Zn Cu Cu Cu Cu Cu Cu Cu Cu Cu Cu Zn Si Si Si Zn Zn Zn Zn Zn Zn Zn Zn Cu Cu Cu Cu Cu Cu Cu Cu Cu Cu Si Si Si Si, ×4, 13.06, +26.2
Zn Zn Zn Zn Cu Zn Zn Zn Cu Cu Cu Cu Cu Cu Cu Cu Cu Zn Si Si Si Si Zn Zn Zn Zn Zn Zn Zn Zn Cu Cu Cu Cu Cu Cu Cu Cu Cu Cu Si Si Si Si, ×4, 13.11, +26.3
Si Si Si Si Zn Zn Zn Zn Cu Cu Cu Cu Cu Cu Cu Cu Cu Cu Zn Zn Zn Zn Si Si Si Si Zn Cu Zn Zn Cu Cu Cu Cu Cu Cu Cu Zn Cu Cu Zn Zn Zn Zn, ×4, 13.10, +25.1
Zn Zn Zn Zn Zn Zn Zn Zn Cu Cu Cu Cu Zn Cu Cu Cu Cu Cu Si Si Si Si Zn Zn Zn Zn Zn Cu Zn Zn Cu Cu Cu Cu Cu Cu Cu Cu Cu Cu Si Si Si Si, ×4, 13.10, +28.0
Si Si Si Si Zn Zn Zn Zn Cu Cu Zn Cu Zn Cu Cu Cu Cu Cu Cu Cu Zn Zn Si Si Si Si Zn Zn Zn Zn Cu Cu Cu Cu Cu Cu Cu Cu Cu Cu Zn Zn Zn Zn, P2, ×2, 13.07, +30.3
Zn Zn Zn Zn Zn Zn Zn Zn Cu Cu Cu Cu Cu Cu Cu Zn Cu Cu Si Si Si Si Cu Zn Zn Zn Zn Zn Zn Zn Cu Cu Cu Cu Cu Cu Cu Cu Cu Cu Si Si Si Si, ×4, 13.09, +25.7
Si Si Si Si Zn Zn Zn Zn Cu Cu Cu Cu Cu Cu Cu Cu Cu Cu Cu Zn Zn Zn Si Si Si Si Zn Zn Zn Zn Cu Cu Cu Cu Cu Cu Zn Cu Cu Cu Zn Zn Zn Zn, ×4, 13.08, +24.4
Zn Zn Zn Cu Zn Zn Zn Zn Zn Cu Cu Cu Cu Cu Cu Cu Cu Cu Si Si Si Si Zn Zn Zn Zn Zn Zn Zn Zn Cu Cu Cu Cu Cu Cu Cu Cu Cu Cu Si Si Si Si, ×4, 13.08, +27.2
Si Si Zn Si Si Zn Zn Zn Cu Cu Cu Cu Cu Cu Cu Cu Cu Cu Zn Zn Zn Zn Si Zn Si Si Zn Zn Si Zn Cu Cu Cu Cu Cu Cu Cu Cu Cu Cu Zn Zn Zn Zn, P2, ×2, 13.09, +29.3
Zn Zn Zn Zn Zn Cu Zn Zn Cu Cu Cu Zn Cu Cu Cu Cu Cu Cu Si Si Si Si Zn Zn Zn Zn Zn Zn Zn Zn Cu Cu Cu Cu Cu Cu Cu Cu Cu Cu Si Si Si Si, ×4, 13.10, +24.7
Zn Zn Cu Zn Zn Zn Zn Zn Cu Cu Cu Cu Cu Cu Cu Cu Cu Zn Si Si Si Si Zn Zn Zn Zn Zn Zn Zn Zn Cu Cu Cu Cu Cu Cu Cu Cu Cu Cu Si Si Si Si, ×4, 13.09, +25.0
Si Si Si Si Zn Zn Zn Zn Cu Cu Cu Cu Cu Cu Cu Cu Cu Cu Cu Zn Zn Zn Si Si Si Si Zn Zn Zn Zn Cu Cu Cu Cu Cu Cu Cu Cu Zn Cu Zn Zn Zn Zn, ×4, 13.08, +24.9
Zn Si Zn Zn Zn Zn Zn Zn Cu Cu Cu Cu Cu Cu Cu Cu Cu Cu Si Si Si Si Zn Zn Zn Zn Zn Zn Zn Zn Cu Cu Cu Cu Cu Cu Cu Cu Cu Cu Si Zn Si Si, ×4, 13.11, +27.9
Si Zn Zn Zn Zn Zn Zn Zn Cu Cu Cu Cu Cu Cu Cu Cu Cu Cu Si Si Zn Si Zn Zn Zn Zn Zn Zn Zn Zn Cu Cu Cu Cu Cu Cu Cu Cu Cu Cu Si Si Si Si, ×4, 13.08, +23.6
Zn Zn Zn Cu Zn Zn Zn Zn Cu Cu Zn Cu Cu Cu Cu Cu Cu Cu Si Si Si Si Zn Zn Zn Zn Zn Zn Zn Zn Cu Cu Cu Cu Cu Cu Cu Cu Cu Cu Si Si Si Si, ×4, 13.08, +24.4
Zn Zn Zn Zn Zn Zn Zn Zn Cu Cu Cu Cu Zn Cu Cu Cu Cu Cu Si Si Si Si Cu Zn Zn Zn Zn Zn Zn Zn Cu Cu Cu Cu Cu Cu Cu Cu Cu Cu Si Si Si Si, ×4, 13.08, +25.2
Si Zn Si Si Si Zn Zn Zn Cu Cu Cu Cu Cu Cu Cu Cu Cu Cu Zn Zn Zn Zn Si Si Si Si Zn Zn Zn Zn Cu Cu Cu Cu Cu Cu Cu Cu Cu Cu Zn Zn Zn Zn, ×4, 13.07, +25.7
Cu Zn Zn Zn Zn Zn Zn Zn Cu Zn Cu Cu Cu Cu Cu Cu Cu Cu Si Si Si Si Zn Zn Zn Zn Zn Zn Zn Zn Cu Cu Cu Cu Cu Cu Cu Cu Cu Cu Si Si Si Si, ×4, 13.13, +26.9
Zn Zn Zn Zn Zn Zn Zn Zn Cu Cu Cu Cu Cu Cu Cu Cu Cu Si Si Si Si Cu Zn Zn Zn Zn Zn Zn Zn Zn Cu Cu Cu Cu Cu Cu Cu Cu Cu Cu Si Si Si Si, ×4, 13.12, +30.8
Si Si Si Si Zn Zn Zn Zn Cu Cu Cu Cu Cu Cu Cu Cu Cu Cu Zn Zn Zn Zn Si Si Si Si Zn Zn Zn Zn Cu Cu Cu Cu Cu Cu Cu Cu Cu Cu Zn Zn Zn Zn, P222, ×1, 13.07, +15.0
Zn Cu Zn Zn Zn Zn Zn Zn Cu Cu Cu Cu Cu Cu Cu Cu Cu Cu Si Si Si Si Zn Zn Zn Zn Zn Zn Zn Zn Cu Cu Cu Cu Cu Cu Cu Zn Cu Cu Si Si Si Si, ×4, 13.10, +25.2
Zn Zn Si Si Zn Zn Zn Zn Cu Cu Cu Cu Cu Cu Cu Cu Cu Cu Zn Zn Si Si Zn Si Zn Zn Zn Si Zn Zn Cu Cu Cu Cu Cu Cu Cu Cu Cu Cu Si Si Zn Zn, ×4, 13.06, +25.7
Zn Zn Zn Zn Zn Zn Cu Zn Cu Cu Cu Cu Cu Cu Cu Cu Cu Zn Si Si Si Si Zn Zn Zn Zn Zn Zn Zn Zn Cu Cu Cu Cu Cu Cu Cu Cu Cu Cu Si Si Si Si, ×4, 13.10, +24.4
Zn Zn Zn Zn Cu Zn Zn Zn Cu Cu Cu Cu Zn Cu Cu Cu Cu Cu Si Si Si Si Zn Zn Zn Zn Zn Zn Zn Zn Cu Cu Cu Cu Cu Cu Cu Cu Cu Cu Si Si Si Si, ×4, 13.10, +25.9
Zn Zn Zn Zn Zn Zn Zn Zn Cu Cu Cu Cu Cu Cu Cu Cu Cu Cu Si Si Si Si Zn Zn Zn Cu Zn Zn Zn Zn Cu Cu Cu Cu Cu Cu Cu Cu Cu Zn Si Si Si Si, ×4, 13.11, +26.3
Zn Zn Zn Zn Zn Zn Zn Cu Cu Cu Cu Cu Cu Cu Cu Cu Cu Cu Si Si Si Si Zn Zn Zn Zn Zn Zn Zn Zn Cu Zn Cu Cu Cu Cu Cu Cu Cu Cu Si Si Si Si, ×4, 13.12, +28.1
Si Si Si Si Zn Zn Zn Zn Cu Cu Cu Cu Cu Cu Cu Cu Cu Cu Zn Zn Zn Zn Si Si Si Si Zn Zn Zn Zn Cu Cu Cu Cu Cu Cu Cu Cu Zn Cu Zn Zn Zn Cu, ×4, 13.08, +22.7
Si Si Si Si Zn Zn Cu Zn Cu Cu Cu Zn Cu Cu Cu Cu Cu Cu Zn Zn Zn Zn Si Si Si Si Zn Zn Zn Zn Cu Cu Cu Cu Cu Cu Cu Cu Cu Cu Zn Zn Zn Zn, ×4, 13.10, +24.8
Si Si Zn Zn Zn Zn Zn Zn Cu Cu Cu Cu Cu Cu Cu Cu Cu Cu Si Si Zn Zn Zn Zn Si Si Zn Zn Zn Zn Cu Cu Cu Cu Cu Zn Cu Cu Cu Cu Cu Zn Si Si, ×4, 13.09, +29.4
Zn Zn Zn Zn Zn Zn Zn Zn Cu Cu Cu Cu Cu Cu Cu Cu Cu Cu Si Si Si Si Zn Zn Zn Zn Cu Zn Zn Zn Cu Cu Cu Cu Cu Zn Cu Cu Cu Cu Si Si Si Si, ×4, 13.10, +26.6
Zn Zn Zn Zn Zn Zn Zn Zn Cu Cu Cu Cu Cu Cu Cu Cu Cu Cu Si Si Si Si Zn Si Zn Zn Zn Zn Zn Zn Cu Cu Cu Cu Cu Cu Cu Cu Cu Cu Si Si Zn Si, ×4, 13.07, +28.2
Zn Zn Zn Zn Zn Zn Zn Zn Cu Cu Cu Cu Cu Cu Cu Cu Cu Cu Si Si Si Si Zn Zn Cu Zn Zn Zn Zn Zn Cu Cu Zn Cu Cu Cu Cu Cu Cu Cu Si Si Si Si, ×4, 13.11, +26.2
Zn Zn Zn Zn Zn Zn Zn Zn Cu Cu Cu Cu Zn Cu Cu Cu Cu Cu Si Si Si Si Zn Zn Zn Zn Zn Zn Zn Cu Cu Cu Cu Cu Cu Cu Cu Cu Cu Cu Si Si Si Si, ×4, 13.10, +29.0
Zn Zn Zn Cu Zn Zn Zn Zn Cu Cu Cu Cu Cu Cu Cu Cu Cu Cu Si Si Si Si Zn Zn Zn Zn Zn Zn Zn Zn Cu Cu Cu Cu Cu Zn Cu Cu Cu Cu Si Si Si Si, ×4, 13.08, +27.7
Zn Zn Zn Zn Zn Zn Zn Zn Cu Cu Cu Cu Cu Cu Cu Cu Cu Cu Si Si Si Si Zn Zn Zn Zn Zn Cu Zn Zn Cu Cu Cu Cu Cu Cu Zn Cu Cu Cu Si Si Si Si, ×4, 13.11, +22.9
Zn Zn Zn Zn Zn Zn Zn Zn Cu Cu Cu Cu Cu Cu Cu Cu Cu Cu Zn Si Si Si Zn Zn Zn Zn Zn Si Zn Zn Cu Cu Cu Cu Cu Cu Cu Cu Cu Cu Si Si Si Si, ×4, 13.06, +28.5
Si Si Si Si Zn Zn Zn Zn Cu Cu Cu Cu Zn Cu Cu Cu Cu Cu Cu Zn Zn Zn Si Si Si Si Zn Zn Zn Zn Cu Cu Cu Cu Cu Cu Cu Cu Cu Cu Zn Zn Zn Zn, ×4, 13.08, +23.0
Zn Zn Si Si Zn Zn Zn Zn Cu Cu Cu Cu Cu Cu Cu Cu Cu Cu Zn Zn Si Si Si Si Si Zn Zn Zn Zn Zn Cu Cu Cu Cu Cu Cu Cu Cu Cu Cu Si Zn Zn Zn, ×4, 13.08, +25.6
Zn Zn Zn Zn Zn Zn Zn Zn Cu Cu Cu Cu Cu Cu Cu Cu Cu Cu Si Si Si Si Zn Zn Zn Zn Zn Cu Zn Zn Cu Cu Cu Zn Cu Cu Cu Cu Cu Cu Si Si Si Si, ×4, 13.10, +25.4
Zn Zn Zn Zn Zn Zn Cu Zn Cu Cu Cu Cu Cu Cu Cu Cu Cu Cu Si Si Si Si Zn Zn Zn Zn Zn Zn Zn Zn Cu Cu Cu Cu Cu Cu Cu Cu Zn Cu Si Si Si Si, ×4, 13.10, +27.7
Zn Zn Zn Cu Zn Zn Zn Zn Cu Cu Cu Cu Cu Zn Cu Cu Cu Cu Si Si Si Si Zn Cu Zn Zn Zn Zn Zn Zn Cu Cu Cu Cu Cu Cu Cu Cu Cu Zn Si Si Si Si, ×4, 13.08, +30.4
Zn Zn Zn Zn Zn Zn Zn Si Cu Cu Cu Cu Cu Cu Cu Cu Cu Cu Si Si Si Si Zn Zn Zn Zn Zn Zn Zn Zn Cu Cu Cu Cu Cu Cu Cu Cu Cu Cu Si Si Si Zn, ×4, 13.09, +29.5
Zn Zn Si Si Zn Zn Zn Si Cu Cu Cu Cu Cu Cu Cu Cu Cu Cu Zn Zn Si Zn Si Si Zn Zn Zn Zn Zn Zn Cu Cu Cu Cu Cu Cu Cu Cu Cu Cu Si Si Zn Zn, ×4, 13.07, +24.4
Zn Zn Zn Zn Zn Zn Zn Zn Cu Cu Cu Cu Cu Cu Cu Cu Cu Cu Si Si Si Si Zn Zn Cu Zn Zn Zn Zn Zn Cu Cu Cu Zn Cu Cu Cu Cu Cu Cu Si Si Si Si, ×4, 13.11, +25.4
Zn Zn Zn Zn Zn Zn Zn Zn Cu Cu Cu Cu Cu Cu Cu Cu Cu Cu Si Zn Si Si Zn Zn Zn Zn Zn Zn Zn Si Cu Cu Cu Cu Cu Cu Cu Cu Cu Cu Si Si Si Si, ×4, 13.08, +28.8
Cu Zn Zn Zn Zn Zn Zn Zn Cu Cu Cu Cu Cu Cu Cu Cu Cu Cu Si Si Si Si Zn Zn Zn Zn Zn Zn Zn Zn Cu Cu Cu Cu Cu Cu Cu Cu Cu Zn Si Si Si Si, ×4, 13.11, +26.5
Zn Zn Zn Zn Zn Zn Cu Zn Cu Cu Cu Cu Cu Cu Cu Cu Cu Cu Si Si Si Si Zn Zn Zn Zn Zn Zn Zn Zn Cu Cu Zn Cu Cu Cu Cu Cu Cu Cu Si Si Si Si, ×4, 13.10, +28.2
Si Si Si Si Zn Zn Zn Zn Cu Cu Cu Cu Cu Cu Cu Cu Cu Cu Cu Zn Zn Zn Si Si Si Si Zn Zn Zn Zn Cu Cu Cu Cu Cu Cu Cu Zn Cu Cu Zn Zn Zn Zn, ×4, 13.08, +24.6
Zn Zn Zn Zn Zn Zn Zn Zn Cu Cu Cu Cu Cu Cu Zn Cu Cu Cu Si Si Si Si Zn Cu Zn Zn Zn Zn Zn Zn Cu Cu Cu Cu Cu Cu Cu Cu Cu Cu Si Si Si Si, ×4, 13.09, +25.1
Zn Zn Zn Zn Zn Zn Cu Zn Cu Cu Zn Cu Cu Cu Cu Cu Cu Cu Si Si Si Si Zn Zn Zn Zn Zn Zn Zn Zn Cu Cu Cu Cu Cu Cu Cu Cu Cu Cu Si Si Si Si, ×4, 13.10, +23.1
Zn Zn Zn Zn Zn Zn Zn Zn Cu Cu Cu Cu Cu Cu Cu Cu Cu Cu Si Si Si Si Zn Zn Zn Cu Zn Zn Zn Zn Cu Cu Cu Cu Cu Cu Cu Cu Zn Cu Si Si Si Si, ×4, 13.10, +25.6
Zn Zn Zn Zn Zn Zn Zn Zn Cu Cu Cu Cu Cu Cu Cu Cu Cu Cu Si Si Si Si Zn Zn Zn Zn Zn Zn Zn Cu Cu Cu Cu Cu Cu Zn Cu Cu Cu Cu Si Si Si Si, ×4, 13.10, +28.6
Zn Si Si Si Si Zn Zn Zn Cu Cu Cu Cu Cu Cu Cu Cu Cu Cu Zn Zn Zn Zn Si Si Si Si Zn Zn Zn Zn Cu Cu Cu Cu Cu Cu Cu Cu Cu Cu Zn Zn Zn Zn, ×4, 13.08, +26.2
Cu Zn Zn Zn Zn Zn Zn Zn Cu Cu Zn Cu Cu Cu Cu Cu Cu Cu Si Si Si Si Zn Zn Zn Zn Zn Zn Zn Zn Cu Cu Cu Cu Cu Cu Cu Cu Cu Cu Si Si Si Si, ×4, 13.10, +23.0
Zn Zn Zn Zn Zn Zn Zn Zn Cu Cu Cu Cu Cu Cu Cu Cu Cu Cu Si Si Si Si Zn Zn Zn Zn Zn Cu Zn Zn Cu Cu Cu Cu Cu Cu Cu Cu Cu Zn Si Si Si Si, ×4, 13.10, +25.8
Zn Zn Zn Zn Zn Zn Si Zn Cu Cu Cu Cu Cu Cu Cu Cu Cu Cu Si Si Zn Si Zn Zn Zn Zn Zn Zn Zn Zn Cu Cu Cu Cu Cu Cu Cu Cu Cu Cu Si Si Si Si, ×4, 13.07, +25.7
Cu Zn Zn Zn Zn Zn Zn Zn Zn Cu Cu Cu Cu Cu Cu Cu Cu Cu Si Si Si Si Zn Zn Zn Zn Zn Zn Zn Zn Cu Cu Cu Cu Cu Cu Cu Cu Cu Cu Si Si Si Si, ×4, 13.10, +25.2
Zn Zn Zn Zn Zn Zn Zn Zn Cu Cu Cu Cu Cu Cu Cu Cu Cu Zn Si Si Si Si Zn Zn Cu Zn Zn Zn Zn Zn Cu Cu Cu Cu Cu Cu Cu Cu Cu Cu Si Si Si Si, ×4, 13.11, +25.2
Zn Zn Zn Zn Zn Zn Zn Zn Cu Cu Cu Cu Cu Cu Cu Cu Cu Cu Si Si Si Si Zn Zn Zn Cu Zn Zn Zn Zn Cu Zn Cu Cu Cu Cu Cu Cu Cu Cu Si Si Si Si, ×4, 13.13, +27.1
Zn Zn Zn Si Zn Zn Zn Zn Cu Cu Cu Cu Cu Cu Cu Cu Cu Cu Zn Si Si Si Zn Zn Zn Zn Zn Zn Zn Zn Cu Cu Cu Cu Cu Cu Cu Cu Cu Cu Si Si Si Si, ×4, 13.05, +25.8
Zn Zn Si Si Zn Zn Zn Zn Cu Cu Cu Cu Cu Cu Cu Cu Cu Cu Zn Zn Si Si Si Si Zn Zn Zn Zn Zn Zn Cu Cu Cu Cu Cu Cu Cu Cu Zn Cu Si Si Zn Cu, ×4, 13.07, +26.5
Zn Si Zn Zn Zn Zn Zn Zn Cu Cu Cu Cu Cu Cu Cu Cu Cu Cu Si Zn Si Si Zn Zn Zn Zn Zn Zn Zn Zn Cu Cu Cu Cu Cu Cu Cu Cu Cu Cu Si Si Si Si, ×4, 13.11, +29.4
Zn Zn Zn Zn Zn Zn Zn Zn Cu Cu Cu Cu Cu Cu Cu Cu Cu Cu Si Si Si Si Zn Zn Zn Zn Zn Zn Zn Zn Cu Cu Cu Cu Cu Cu Cu Cu Cu Cu Si Si Si Si, P222, ×1, 13.07, +15.0
Zn Zn Si Si Zn Zn Zn Zn Cu Cu Cu Cu Cu Cu Cu Cu Cu Cu Zn Zn Si Si Si Si Zn Zn Zn Zn Zn Zn Cu Cu Cu Cu Cu Cu Cu Cu Cu Cu Si Si Zn Zn, P222, ×1, 13.06, +19.5
Zn Zn Zn Zn Zn Zn Zn Zn Cu Cu Cu Cu Cu Zn Cu Cu Cu Cu Si Si Si Si Zn Zn Zn Zn Zn Zn Zn Cu Cu Cu Cu Cu Cu Cu Cu Cu Cu Cu Si Si Si Si, ×4, 13.11, +28.8
Zn Zn Zn Zn Zn Zn Zn Zn Cu Cu Cu Cu Cu Cu Cu Cu Cu Cu Si Si Si Si Zn Zn Zn Zn Si Zn Zn Zn Cu Cu Cu Cu Cu Cu Cu Cu Cu Cu Si Zn Si Si, ×4, 13.08, +26.2
Zn Zn Cu Zn Zn Zn Zn Zn Cu Cu Cu Cu Zn Cu Cu Cu Cu Cu Si Si Si Si Zn Cu Zn Zn Zn Zn Zn Zn Cu Cu Cu Cu Cu Cu Cu Cu Zn Cu Si Si Si Si, ×4, 13.08, +30.3
Zn Zn Si Si Zn Zn Zn Si Cu Cu Cu Cu Cu Cu Cu Cu Cu Cu Zn Zn Si Si Si Si Zn Zn Zn Zn Zn Zn Cu Cu Cu Cu Cu Cu Cu Cu Cu Cu Zn Si Zn Zn, ×4, 13.08, +26.1
Zn Si Si Si Zn Zn Zn Si Cu Cu Cu Cu Cu Cu Cu Cu Cu Cu Zn Zn Zn Zn Si Si Si Si Zn Zn Zn Zn Cu Cu Cu Cu Cu Cu Cu Cu Cu Cu Zn Zn Zn Zn, ×4, 13.07, +21.6
Zn Zn Zn Zn Zn Zn Zn Zn Cu Cu Cu Cu Cu Cu Cu Cu Cu Cu Si Si Si Si Cu Zn Zn Zn Zn Zn Zn Zn Cu Cu Cu Cu Cu Cu Cu Cu Cu Zn Si Si Si Si, ×4, 13.08, +23.0
Zn Zn Zn Cu Zn Zn Zn Zn Cu Cu Cu Cu Cu Cu Cu Cu Cu Cu Si Si Si Si Zn Zn Zn Zn Zn Zn Zn Zn Cu Cu Cu Cu Cu Cu Cu Cu Zn Cu Si Si Si Si, ×4, 13.08, +25.0
Zn Zn Zn Zn Zn Zn Zn Zn Cu Cu Cu Cu Cu Cu Cu Cu Cu Cu Si Si Si Si Zn Zn Zn Zn Zn Zn Si Zn Cu Cu Cu Cu Cu Cu Cu Cu Cu Cu Si Si Si Zn, ×4, 13.07, +25.6
Zn Si Si Si Zn Zn Si Zn Cu Cu Cu Cu Cu Cu Cu Cu Cu Cu Zn Zn Zn Zn Si Si Si Si Zn Zn Zn Zn Cu Cu Cu Cu Cu Cu Cu Cu Cu Cu Zn Zn Zn Zn, ×4, 13.08, +24.5
Zn Cu Zn Zn Zn Zn Zn Zn Cu Cu Cu Cu Cu Cu Cu Cu Cu Cu Si Si Si Si Zn Zn Zn Zn Zn Zn Zn Zn Cu Cu Cu Zn Cu Cu Cu Cu Cu Cu Si Si Si Si, ×4, 13.11, +26.6
Si Si Si Si Zn Zn Zn Zn Cu Cu Cu Cu Cu Cu Cu Cu Cu Cu Zn Zn Zn Zn Si Si Si Si Zn Zn Zn Zn Cu Cu Cu Cu Cu Cu Cu Zn Cu Cu Zn Zn Zn Cu, ×4, 13.08, +24.4
Zn Zn Zn Zn Si Zn Zn Zn Cu Cu Cu Cu Cu Cu Cu Cu Cu Cu Si Si Si Zn Zn Cu Zn Zn Zn Zn Zn Zn Cu Cu Cu Cu Cu Cu Cu Cu Cu Zn Si Si Si Si, ×4, 13.09, +31.5
Zn Zn Zn Zn Zn Zn Zn Zn Cu Cu Cu Cu Cu Cu Cu Cu Cu Cu Si Si Zn Si Zn Zn Zn Zn Zn Zn Si Zn Cu Cu Cu Cu Cu Cu Cu Cu Cu Cu Si Si Si Si, ×4, 13.09, +27.1
Zn Zn Zn Zn Zn Zn Zn Zn Cu Cu Cu Cu Cu Cu Cu Cu Cu Cu Si Si Si Si Cu Zn Zn Zn Zn Zn Zn Zn Zn Cu Cu Cu Cu Cu Cu Cu Cu Cu Si Si Si Si, ×4, 13.11, +24.3
Si Si Si Si Zn Zn Zn Zn Cu Cu Cu Cu Cu Cu Cu Cu Cu Cu Zn Si Zn Zn Zn Si Si Si Zn Zn Zn Zn Cu Cu Cu Cu Cu Cu Cu Cu Cu Cu Zn Zn Zn Zn, ×4, 13.07, +27.4
Zn Zn Zn Zn Zn Zn Zn Zn Cu Cu Cu Cu Cu Cu Cu Cu Cu Cu Si Si Si Si Zn Zn Zn Cu Zn Zn Zn Zn Cu Cu Cu Cu Zn Cu Cu Cu Cu Cu Si Si Si Si, ×4, 13.11, +21.4
Si Si Si Si Zn Zn Zn Zn Cu Cu Zn Zn Cu Cu Cu Cu Cu Cu Cu Zn Zn Cu Si Si Si Si Zn Zn Zn Zn Cu Cu Cu Cu Cu Cu Cu Cu Cu Cu Zn Zn Zn Zn, ×4, 13.11, +29.6
Zn Zn Zn Zn Zn Zn Zn Zn Cu Cu Cu Cu Cu Cu Cu Cu Cu Cu Si Si Si Si Cu Zn Zn Zn Zn Zn Zn Zn Cu Cu Zn Cu Cu Cu Cu Cu Cu Cu Si Si Si Si, ×4, 13.08, +23.5
Si Si Si Si Zn Zn Zn Zn Cu Cu Cu Cu Cu Cu Zn Cu Cu Cu Cu Zn Zn Zn Si Si Si Si Zn Zn Zn Zn Cu Cu Cu Cu Cu Cu Cu Cu Cu Cu Zn Zn Zn Zn, ×4, 13.08, +23.4

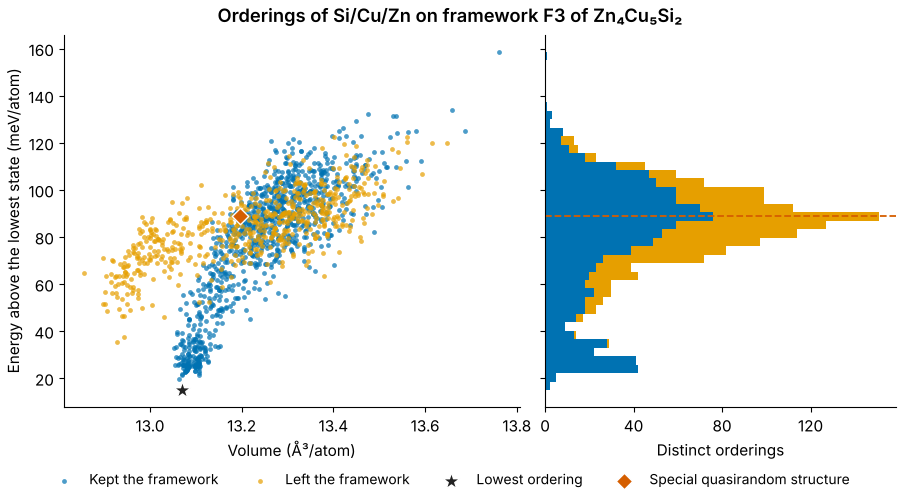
A sample of 1,566 orderings of Si/Cu/Zn in the 44-atom cell of framework F3, weighted towards low energies, lies from +15.0 to +158.7 meV/atom once relaxed. The special quasirandom structure lies at +89.0. In 601 the atoms left the framework.
